# The melt: density, structure, diffusion, conductivity and viscosity: Zn3Ag2As2O9, polymorph S1

The nominal charges in Zn3Ag2As2O9 are Zn +2, Ag +1, As +5 and O -2.

Classical molecular dynamics of the melt in a learned interatomic potential, with diffusion from mean squared displacements and viscosity from the Green–Kubo relation. A melt has no memory of a polymorph, so this holds for the composition. The box holds 288 atoms for 82 ps, so the melt cannot part into two liquids or lose a gas as a real one might, and diffusion in so small a box is somewhat too slow. The nuclei are classical, and the potential has no explicit electrons.

A box of 288 atoms was melted at 2080 K and drawn out into a cube. Copies were run at 1.05, 1.2 and 1.35 times 1290 K, a working value that was set from the runs on polymorph S1 and is not a melting point. Each settled for 12 ps and was measured for 20 ps at zero pressure, and then ran for 50 ps at its mean volume with a weak thermostat. The time step was 2 fs.

A run is left out if it swelled to over 2.5 times the volume of the crystal at rest, as when something boils off, or if its volume drifted steadily by over 6% from the first three tenths of the measured stretch to the last three. So is any run hotter than one that swelled.

| T (K) | Volume over the crystal's | Drift (%) | Kept |
| --- | --- | --- | --- |
| 1350 | 1.20 ± 0.01 | -1.2 | yes |
| 1550 | 1.19 ± 0.01 | -1.0 | yes |
| 1740 | 1.23 ± 0.01 | -0.1 | yes |

## Density and heat capacity

The enthalpy is measured from the crystal at rest, whose volume is 12.61 Å³ per atom. Errors are from five blocks, and are doubled, since a melt's blocks are correlated. The density is 1.66054 × 44.107/V, where 44.107 is the mean atomic mass.

| T set (K) | T found (K) | Enthalpy (meV/atom) | V (Å³/atom) | Density (g/cm³) |
| --- | --- | --- | --- | --- |
| 1350 | 1349 | 436.7 ± 7.5 | 15.13 ± 0.09 | 4.841 ± 0.030 |
| 1550 | 1553 | 496.7 ± 4.7 | 14.96 ± 0.19 | 4.895 ± 0.061 |
| 1740 | 1741 | 570.3 ± 9.0 | 15.56 ± 0.04 | 4.708 ± 0.013 |

A melt that is still settling, or boiling, shows a drift. These are successive tenths of each measured stretch, as the enthalpy and V.

| Tenth | 1350 K | 1550 K | 1740 K |
| --- | --- | --- | --- |
| 1 | 429.1, 15.28 | 498.5, 14.74 | 570.0, 15.62 |
| 2 | 416.0, 15.27 | 495.4, 14.87 | 588.0, 15.56 |
| 3 | 431.4, 15.35 | 515.5, 15.08 | 582.9, 15.42 |
| 4 | 440.0, 15.01 | 492.7, 15.18 | 574.9, 15.73 |
| 5 | 438.7, 14.95 | 485.9, 15.11 | 552.4, 15.55 |
| 6 | 443.4, 15.04 | 493.3, 15.28 | 567.8, 15.55 |
| 7 | 440.9, 15.06 | 494.4, 15.13 | 561.4, 15.59 |
| 8 | 442.9, 15.18 | 495.1, 14.84 | 555.8, 15.58 |
| 9 | 447.4, 15.13 | 500.3, 14.73 | 580.1, 15.50 |
| 10 | 437.7, 15.04 | 496.3, 14.68 | 569.3, 15.45 |

A straight line's slope is Σ (T − T̄) y / Σ (T − T̄)², with the temperatures found, and its error is from the points' errors or their scatter, whichever is larger. With y = ln V the expansion is 5.30/76875 = 69 ± 75 × 10⁻⁶/K, and with y the enthalpy the heat capacity is 26137/76875 = 0.3400 meV/K per atom, or 3.95 ± 0.35 k.

## Structure

g(r) is the density of one element's atoms at a distance r from another's, over their mean density. It was gathered in steps of 0.05 Å, and is printed in steps of 0.1 Å from the first that isn't empty.

At 1350 K:

| r (Å) | O–O | O–Zn | O–As | O–Ag | Zn–Zn | Zn–As | Zn–Ag | As–As | As–Ag | Ag–Ag |
| --- | --- | --- | --- | --- | --- | --- | --- | --- | --- | --- |
| 1.55 | 0 | 0 | 1.59 | 0 | 0 | 0 | 0 | 0 | 0 | 0 |
| 1.65 | 0 | 0.08 | 14.00 | 0 | 0 | 0 | 0 | 0 | 0 | 0 |
| 1.75 | 0 | 1.30 | 11.40 | 0 | 0 | 0 | 0 | 0 | 0 | 0 |
| 1.85 | 0 | 4.37 | 2.35 | 0.01 | 0 | 0 | 0 | 0 | 0 | 0 |
| 1.95 | 0 | 5.59 | 0.18 | 0.21 | 0 | 0 | 0 | 0 | 0 | 0 |
| 2.05 | 0 | 4.19 | 0.02 | 0.85 | 0 | 0 | 0 | 0 | 0 | 0 |
| 2.15 | 0 | 2.50 | 0.01 | 1.70 | 0 | 0 | 0 | 0 | 0 | 0 |
| 2.25 | 0.02 | 1.40 | 0 | 2.14 | 0 | 0 | 0 | 0 | 0 | 0 |
| 2.35 | 0.09 | 0.82 | 0 | 2.09 | 0.02 | 0 | 0.01 | 0 | 0 | 0.01 |
| 2.45 | 0.42 | 0.53 | 0.01 | 1.78 | 0.04 | 0.02 | 0.04 | 0 | 0 | 0.11 |
| 2.55 | 1.07 | 0.39 | 0.01 | 1.53 | 0.16 | 0.15 | 0.16 | 0 | 0.02 | 0.42 |
| 2.65 | 1.96 | 0.35 | 0.02 | 1.34 | 0.34 | 0.38 | 0.26 | 0 | 0.11 | 0.76 |
| 2.75 | 2.58 | 0.34 | 0.04 | 1.11 | 0.67 | 0.86 | 0.44 | 0 | 0.36 | 1.08 |
| 2.85 | 2.45 | 0.37 | 0.07 | 1.01 | 1.27 | 1.43 | 0.67 | 0 | 0.75 | 1.32 |
| 2.95 | 1.91 | 0.40 | 0.12 | 0.93 | 1.42 | 2.25 | 0.80 | 0 | 1.29 | 1.50 |
| 3.05 | 1.52 | 0.46 | 0.17 | 0.87 | 1.88 | 2.91 | 1.14 | 0 | 1.95 | 1.48 |
| 3.15 | 1.31 | 0.51 | 0.24 | 0.86 | 2.14 | 3.72 | 1.25 | 0 | 2.44 | 1.33 |
| 3.25 | 1.25 | 0.59 | 0.33 | 0.83 | 2.10 | 3.94 | 1.39 | 0 | 2.60 | 1.44 |
| 3.35 | 1.20 | 0.66 | 0.41 | 0.81 | 2.06 | 3.58 | 1.47 | 0.02 | 2.67 | 1.38 |
| 3.45 | 1.13 | 0.79 | 0.56 | 0.84 | 1.73 | 2.85 | 1.52 | 0.02 | 2.67 | 1.31 |
| 3.55 | 1.01 | 0.87 | 0.69 | 0.80 | 1.54 | 2.04 | 1.52 | 0.02 | 2.40 | 1.34 |
| 3.65 | 0.91 | 0.93 | 0.81 | 0.88 | 1.22 | 1.25 | 1.43 | 0.05 | 2.21 | 1.11 |
| 3.75 | 0.81 | 1.00 | 0.94 | 0.89 | 0.99 | 0.81 | 1.41 | 0.16 | 1.88 | 1.17 |
| 3.85 | 0.74 | 1.08 | 1.05 | 0.90 | 0.87 | 0.57 | 1.34 | 0.18 | 1.47 | 1.18 |
| 3.95 | 0.70 | 1.14 | 1.16 | 0.94 | 0.70 | 0.50 | 1.13 | 0.38 | 1.34 | 1.16 |
| 4.05 | 0.69 | 1.21 | 1.22 | 0.95 | 0.69 | 0.44 | 1.11 | 0.55 | 1.08 | 1.10 |
| 4.15 | 0.69 | 1.25 | 1.35 | 0.98 | 0.68 | 0.41 | 0.99 | 0.68 | 1.04 | 0.99 |
| 4.25 | 0.70 | 1.34 | 1.44 | 0.99 | 0.67 | 0.42 | 0.89 | 0.83 | 0.82 | 0.99 |
| 4.35 | 0.71 | 1.40 | 1.50 | 1.06 | 0.65 | 0.48 | 0.87 | 0.99 | 0.78 | 0.91 |
| 4.45 | 0.74 | 1.42 | 1.48 | 1.14 | 0.66 | 0.46 | 0.85 | 1.10 | 0.66 | 0.88 |
| 4.55 | 0.76 | 1.43 | 1.43 | 1.19 | 0.69 | 0.48 | 0.74 | 1.24 | 0.73 | 0.89 |
| 4.65 | 0.82 | 1.34 | 1.40 | 1.24 | 0.75 | 0.56 | 0.74 | 1.38 | 0.69 | 0.90 |
| 4.75 | 0.88 | 1.25 | 1.30 | 1.22 | 0.80 | 0.62 | 0.79 | 1.37 | 0.60 | 0.83 |
| 4.85 | 0.94 | 1.08 | 1.19 | 1.23 | 0.78 | 0.68 | 0.84 | 1.45 | 0.67 | 0.77 |
| 4.95 | 1.01 | 1.01 | 1.06 | 1.17 | 0.88 | 0.74 | 0.79 | 1.63 | 0.69 | 0.81 |
| 5.05 | 1.07 | 0.93 | 1.02 | 1.10 | 0.90 | 0.80 | 0.80 | 1.72 | 0.68 | 0.79 |
| 5.15 | 1.13 | 0.87 | 0.90 | 1.06 | 0.93 | 0.87 | 0.85 | 1.88 | 0.69 | 0.83 |
| 5.25 | 1.21 | 0.82 | 0.88 | 1.02 | 1.01 | 0.91 | 0.89 | 1.85 | 0.68 | 0.93 |
| 5.35 | 1.23 | 0.80 | 0.83 | 0.96 | 1.08 | 1.02 | 0.90 | 1.81 | 0.74 | 0.87 |
| 5.45 | 1.24 | 0.78 | 0.81 | 0.92 | 1.06 | 1.00 | 0.97 | 1.72 | 0.78 | 0.89 |
| 5.55 | 1.24 | 0.77 | 0.83 | 0.91 | 1.16 | 1.03 | 1.00 | 1.78 | 0.86 | 0.89 |
| 5.65 | 1.22 | 0.76 | 0.85 | 0.89 | 1.24 | 1.02 | 1.09 | 1.54 | 0.88 | 0.96 |
| 5.75 | 1.18 | 0.79 | 0.89 | 0.86 | 1.15 | 1.05 | 1.08 | 1.52 | 0.88 | 1.01 |
| 5.85 | 1.15 | 0.82 | 0.91 | 0.87 | 1.30 | 1.10 | 1.11 | 1.52 | 0.95 | 1.06 |
| 5.95 | 1.08 | 0.84 | 0.93 | 0.86 | 1.23 | 1.08 | 1.15 | 1.30 | 0.97 | 1.08 |

At 1550 K:

| r (Å) | O–O | O–Zn | O–As | O–Ag | Zn–Zn | Zn–As | Zn–Ag | As–As | As–Ag | Ag–Ag |
| --- | --- | --- | --- | --- | --- | --- | --- | --- | --- | --- |
| 1.45 | 0 | 0 | 0.01 | 0 | 0 | 0 | 0 | 0 | 0 | 0 |
| 1.55 | 0 | 0 | 2.03 | 0 | 0 | 0 | 0 | 0 | 0 | 0 |
| 1.65 | 0 | 0.11 | 13.08 | 0 | 0 | 0 | 0 | 0 | 0 | 0 |
| 1.75 | 0 | 1.48 | 11.16 | 0 | 0 | 0 | 0 | 0 | 0 | 0 |
| 1.85 | 0 | 4.16 | 2.56 | 0.02 | 0 | 0 | 0 | 0 | 0 | 0 |
| 1.95 | 0 | 5.19 | 0.31 | 0.24 | 0 | 0 | 0 | 0 | 0 | 0 |
| 2.05 | 0 | 4.01 | 0.02 | 0.86 | 0 | 0 | 0 | 0 | 0 | 0 |
| 2.15 | 0 | 2.46 | 0.01 | 1.67 | 0 | 0 | 0 | 0 | 0 | 0 |
| 2.25 | 0.03 | 1.45 | 0 | 2.00 | 0 | 0 | 0 | 0 | 0 | 0 |
| 2.35 | 0.13 | 0.91 | 0.01 | 2.06 | 0.02 | 0.01 | 0.03 | 0 | 0 | 0.02 |
| 2.45 | 0.47 | 0.64 | 0.01 | 1.78 | 0.06 | 0.02 | 0.11 | 0 | 0.01 | 0.14 |
| 2.55 | 1.17 | 0.48 | 0.02 | 1.53 | 0.21 | 0.17 | 0.21 | 0 | 0.04 | 0.63 |
| 2.65 | 1.96 | 0.41 | 0.03 | 1.30 | 0.47 | 0.51 | 0.35 | 0 | 0.14 | 0.95 |
| 2.75 | 2.44 | 0.41 | 0.06 | 1.16 | 0.76 | 0.90 | 0.49 | 0 | 0.46 | 1.32 |
| 2.85 | 2.39 | 0.40 | 0.08 | 1.05 | 1.23 | 1.54 | 0.66 | 0 | 0.90 | 1.50 |
| 2.95 | 1.90 | 0.42 | 0.12 | 0.96 | 1.61 | 2.19 | 0.89 | 0 | 1.40 | 1.45 |
| 3.05 | 1.54 | 0.47 | 0.19 | 0.90 | 1.99 | 2.92 | 1.10 | 0 | 2.01 | 1.64 |
| 3.15 | 1.30 | 0.53 | 0.25 | 0.88 | 2.14 | 3.41 | 1.22 | 0 | 2.40 | 1.46 |
| 3.25 | 1.26 | 0.60 | 0.34 | 0.87 | 2.13 | 3.61 | 1.32 | 0.01 | 2.66 | 1.50 |
| 3.35 | 1.14 | 0.67 | 0.46 | 0.84 | 2.03 | 3.23 | 1.38 | 0 | 2.57 | 1.45 |
| 3.45 | 1.10 | 0.76 | 0.55 | 0.85 | 1.77 | 2.78 | 1.47 | 0.04 | 2.57 | 1.34 |
| 3.55 | 1.00 | 0.83 | 0.69 | 0.86 | 1.46 | 1.94 | 1.42 | 0.05 | 2.40 | 1.26 |
| 3.65 | 0.93 | 0.93 | 0.81 | 0.89 | 1.24 | 1.35 | 1.32 | 0.11 | 2.02 | 1.18 |
| 3.75 | 0.83 | 0.97 | 0.95 | 0.86 | 1.03 | 0.93 | 1.21 | 0.16 | 1.81 | 1.11 |
| 3.85 | 0.75 | 1.09 | 1.05 | 0.88 | 1.00 | 0.64 | 1.23 | 0.27 | 1.65 | 1.08 |
| 3.95 | 0.72 | 1.12 | 1.17 | 0.89 | 0.81 | 0.58 | 1.16 | 0.40 | 1.30 | 1.06 |
| 4.05 | 0.70 | 1.21 | 1.25 | 0.97 | 0.72 | 0.47 | 1.07 | 0.57 | 1.09 | 0.94 |
| 4.15 | 0.70 | 1.26 | 1.38 | 0.96 | 0.67 | 0.44 | 1.02 | 0.67 | 0.96 | 0.96 |
| 4.25 | 0.70 | 1.31 | 1.40 | 1.01 | 0.67 | 0.43 | 0.93 | 0.85 | 0.85 | 0.98 |
| 4.35 | 0.72 | 1.41 | 1.44 | 1.09 | 0.67 | 0.44 | 0.85 | 1.05 | 0.81 | 0.89 |
| 4.45 | 0.74 | 1.42 | 1.45 | 1.13 | 0.68 | 0.49 | 0.89 | 1.09 | 0.74 | 0.84 |
| 4.55 | 0.77 | 1.39 | 1.43 | 1.16 | 0.71 | 0.55 | 0.82 | 1.37 | 0.70 | 0.91 |
| 4.65 | 0.82 | 1.33 | 1.36 | 1.21 | 0.71 | 0.56 | 0.81 | 1.37 | 0.70 | 0.84 |
| 4.75 | 0.90 | 1.21 | 1.26 | 1.22 | 0.74 | 0.58 | 0.82 | 1.47 | 0.65 | 0.84 |
| 4.85 | 0.96 | 1.12 | 1.17 | 1.17 | 0.83 | 0.70 | 0.84 | 1.56 | 0.63 | 0.86 |
| 4.95 | 1.01 | 1.01 | 1.06 | 1.17 | 0.85 | 0.72 | 0.85 | 1.80 | 0.65 | 0.83 |
| 5.05 | 1.09 | 0.92 | 1.01 | 1.10 | 0.85 | 0.78 | 0.84 | 1.56 | 0.69 | 0.81 |
| 5.15 | 1.15 | 0.88 | 0.95 | 1.06 | 0.93 | 0.83 | 0.85 | 1.77 | 0.68 | 0.86 |
| 5.25 | 1.18 | 0.83 | 0.89 | 0.99 | 1.02 | 0.90 | 0.88 | 1.74 | 0.68 | 0.84 |
| 5.35 | 1.21 | 0.80 | 0.87 | 0.97 | 1.04 | 0.97 | 0.90 | 1.71 | 0.73 | 0.88 |
| 5.45 | 1.22 | 0.79 | 0.85 | 0.93 | 1.13 | 1.00 | 1.00 | 1.65 | 0.79 | 0.92 |
| 5.55 | 1.24 | 0.77 | 0.86 | 0.91 | 1.15 | 1.05 | 1.01 | 1.74 | 0.81 | 0.93 |
| 5.65 | 1.20 | 0.79 | 0.89 | 0.91 | 1.15 | 1.10 | 1.05 | 1.61 | 0.92 | 1.01 |
| 5.75 | 1.18 | 0.80 | 0.90 | 0.89 | 1.26 | 1.10 | 1.11 | 1.61 | 0.89 | 1.02 |
| 5.85 | 1.13 | 0.81 | 0.92 | 0.87 | 1.20 | 1.16 | 1.17 | 1.41 | 0.94 | 0.98 |
| 5.95 | 1.08 | 0.84 | 0.97 | 0.88 | 1.20 | 1.15 | 1.17 | 1.50 | 0.98 | 1.03 |

At 1740 K:

| r (Å) | O–O | O–Zn | O–As | O–Ag | Zn–Zn | Zn–As | Zn–Ag | As–As | As–Ag | Ag–Ag |
| --- | --- | --- | --- | --- | --- | --- | --- | --- | --- | --- |
| 1.45 | 0 | 0 | 0.02 | 0 | 0 | 0 | 0 | 0 | 0 | 0 |
| 1.55 | 0 | 0 | 2.24 | 0 | 0 | 0 | 0 | 0 | 0 | 0 |
| 1.65 | 0 | 0.15 | 13.30 | 0 | 0 | 0 | 0 | 0 | 0 | 0 |
| 1.75 | 0 | 1.57 | 11.22 | 0 | 0 | 0 | 0 | 0 | 0 | 0 |
| 1.85 | 0 | 4.37 | 2.99 | 0.05 | 0 | 0 | 0 | 0 | 0 | 0 |
| 1.95 | 0 | 5.09 | 0.42 | 0.28 | 0 | 0 | 0 | 0 | 0 | 0 |
| 2.05 | 0 | 3.84 | 0.05 | 0.89 | 0 | 0 | 0 | 0 | 0 | 0 |
| 2.15 | 0 | 2.48 | 0.01 | 1.69 | 0 | 0 | 0 | 0 | 0 | 0 |
| 2.25 | 0.04 | 1.57 | 0.01 | 2.04 | 0.01 | 0 | 0.01 | 0 | 0 | 0 |
| 2.35 | 0.17 | 1.00 | 0.01 | 2.03 | 0.02 | 0 | 0.03 | 0 | 0 | 0.04 |
| 2.45 | 0.54 | 0.69 | 0.01 | 1.80 | 0.07 | 0.07 | 0.09 | 0 | 0.02 | 0.15 |
| 2.55 | 1.17 | 0.54 | 0.02 | 1.45 | 0.20 | 0.18 | 0.21 | 0 | 0.06 | 0.46 |
| 2.65 | 1.96 | 0.42 | 0.02 | 1.28 | 0.45 | 0.60 | 0.31 | 0 | 0.17 | 0.88 |
| 2.75 | 2.45 | 0.44 | 0.04 | 1.14 | 0.88 | 1.05 | 0.43 | 0 | 0.49 | 1.39 |
| 2.85 | 2.33 | 0.41 | 0.08 | 0.99 | 1.28 | 1.67 | 0.62 | 0 | 0.99 | 1.24 |
| 2.95 | 1.93 | 0.45 | 0.11 | 0.90 | 1.55 | 2.40 | 0.85 | 0 | 1.44 | 1.30 |
| 3.05 | 1.55 | 0.47 | 0.17 | 0.94 | 1.95 | 2.72 | 1.05 | 0 | 2.03 | 1.39 |
| 3.15 | 1.30 | 0.56 | 0.24 | 0.84 | 2.07 | 3.36 | 1.10 | 0.01 | 2.23 | 1.40 |
| 3.25 | 1.18 | 0.60 | 0.33 | 0.83 | 2.11 | 3.53 | 1.29 | 0.01 | 2.51 | 1.35 |
| 3.35 | 1.14 | 0.69 | 0.43 | 0.84 | 2.12 | 3.17 | 1.37 | 0.02 | 2.42 | 1.32 |
| 3.45 | 1.07 | 0.72 | 0.54 | 0.87 | 1.78 | 2.74 | 1.35 | 0.03 | 2.56 | 1.30 |
| 3.55 | 1.00 | 0.84 | 0.67 | 0.86 | 1.56 | 2.02 | 1.44 | 0.05 | 2.28 | 1.25 |
| 3.65 | 0.89 | 0.93 | 0.83 | 0.88 | 1.28 | 1.37 | 1.29 | 0.10 | 2.17 | 1.18 |
| 3.75 | 0.84 | 0.96 | 0.89 | 0.88 | 1.06 | 0.97 | 1.31 | 0.16 | 1.80 | 1.20 |
| 3.85 | 0.76 | 1.05 | 0.99 | 0.88 | 0.93 | 0.69 | 1.22 | 0.24 | 1.60 | 1.19 |
| 3.95 | 0.74 | 1.13 | 1.11 | 0.92 | 0.82 | 0.61 | 1.14 | 0.35 | 1.37 | 1.18 |
| 4.05 | 0.71 | 1.16 | 1.23 | 0.94 | 0.70 | 0.50 | 1.08 | 0.51 | 1.11 | 1.09 |
| 4.15 | 0.72 | 1.25 | 1.34 | 1.02 | 0.68 | 0.45 | 1.00 | 0.59 | 1.03 | 1.07 |
| 4.25 | 0.73 | 1.33 | 1.36 | 0.98 | 0.69 | 0.46 | 0.93 | 0.78 | 0.92 | 1.00 |
| 4.35 | 0.73 | 1.40 | 1.42 | 1.09 | 0.69 | 0.49 | 0.84 | 0.87 | 0.86 | 0.96 |
| 4.45 | 0.77 | 1.42 | 1.43 | 1.13 | 0.72 | 0.49 | 0.84 | 1.01 | 0.75 | 0.88 |
| 4.55 | 0.77 | 1.39 | 1.41 | 1.17 | 0.68 | 0.51 | 0.86 | 1.18 | 0.76 | 0.85 |
| 4.65 | 0.82 | 1.31 | 1.32 | 1.24 | 0.74 | 0.56 | 0.81 | 1.38 | 0.68 | 0.81 |
| 4.75 | 0.88 | 1.19 | 1.26 | 1.22 | 0.78 | 0.58 | 0.80 | 1.50 | 0.70 | 0.91 |
| 4.85 | 0.93 | 1.10 | 1.17 | 1.18 | 0.80 | 0.63 | 0.81 | 1.51 | 0.69 | 0.89 |
| 4.95 | 1.00 | 1.02 | 1.09 | 1.16 | 0.84 | 0.68 | 0.85 | 1.55 | 0.68 | 0.97 |
| 5.05 | 1.05 | 0.95 | 1.02 | 1.11 | 0.92 | 0.72 | 0.84 | 1.59 | 0.72 | 0.93 |
| 5.15 | 1.12 | 0.89 | 0.93 | 1.05 | 0.94 | 0.82 | 0.85 | 1.68 | 0.73 | 0.78 |
| 5.25 | 1.17 | 0.85 | 0.90 | 1.03 | 0.99 | 0.84 | 0.88 | 1.72 | 0.70 | 0.89 |
| 5.35 | 1.21 | 0.83 | 0.87 | 0.99 | 1.06 | 0.93 | 0.95 | 1.69 | 0.80 | 0.85 |
| 5.45 | 1.21 | 0.79 | 0.88 | 0.91 | 1.08 | 1.01 | 0.99 | 1.76 | 0.80 | 0.89 |
| 5.55 | 1.24 | 0.79 | 0.88 | 0.92 | 1.11 | 1.02 | 1.00 | 1.73 | 0.80 | 0.93 |
| 5.65 | 1.20 | 0.77 | 0.90 | 0.90 | 1.17 | 1.02 | 1.05 | 1.65 | 0.85 | 0.96 |
| 5.75 | 1.16 | 0.81 | 0.93 | 0.89 | 1.25 | 1.10 | 1.08 | 1.60 | 0.88 | 0.92 |
| 5.85 | 1.13 | 0.82 | 0.94 | 0.88 | 1.28 | 1.10 | 1.16 | 1.52 | 0.97 | 1.04 |
| 5.95 | 1.08 | 0.85 | 0.96 | 0.89 | 1.18 | 1.12 | 1.15 | 1.40 | 0.92 | 1.01 |

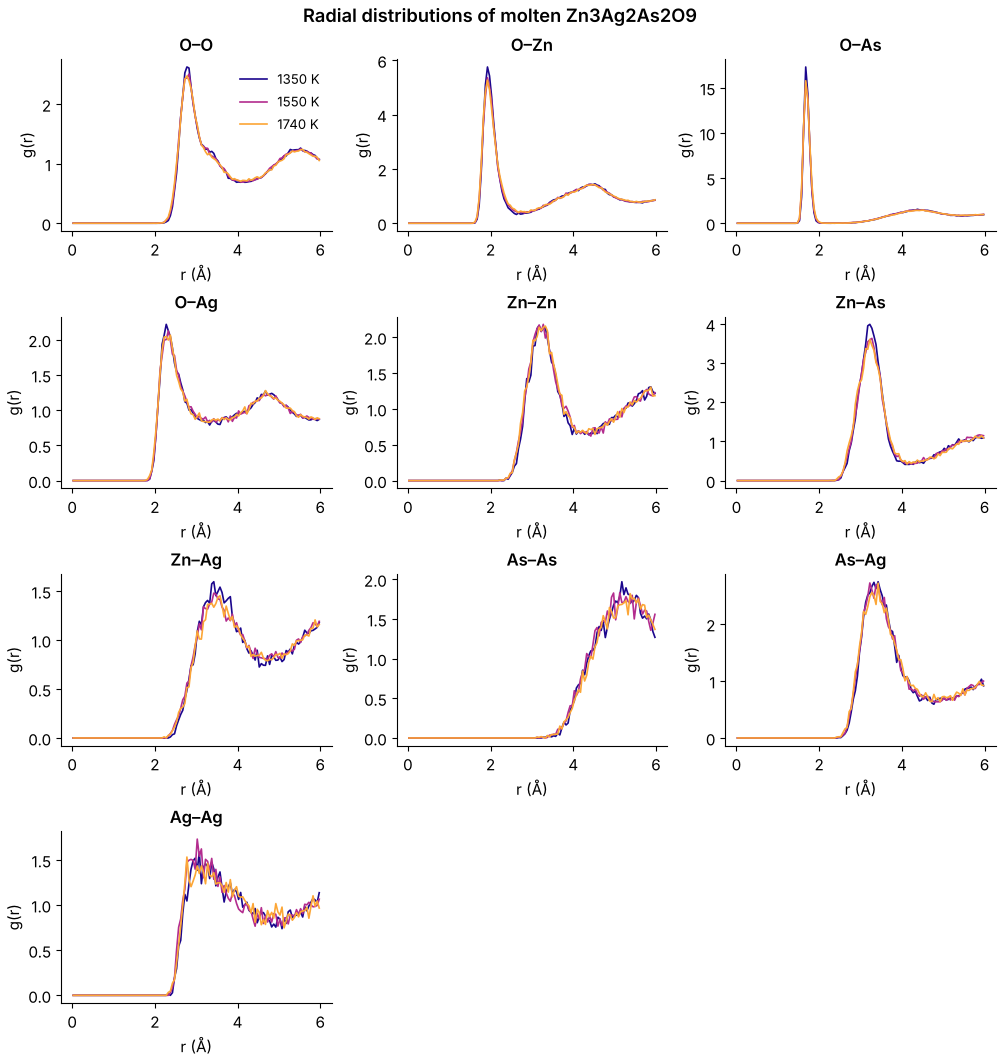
The radial distribution of each pair of elements in molten Zn3Ag2As2O9, at 1350, 1550 and 1740 K.

The number of neighbours is the integral of 4πr²ρ g(r) out to the minimum after the first peak, on the finer steps. A peak under 0.8 doesn't count, and a pair is left out unless g(r), smoothed, then falls to under 1 and under 0.6 of the peak within the range gathered.

| T (K) | Pair | Peak (Å) | Height | Minimum (Å) | Of the second round the first | Of the first round the second |
| --- | --- | --- | --- | --- | --- | --- |
| 1350 | O–O | 2.78 | 2.6 | 4.10 | 10.12 | 10.12 |
| 1550 | O–O | 2.83 | 2.5 | 4.15 | 10.51 | 10.51 |
| 1740 | O–O | 2.78 | 2.5 | 4.15 | 10.10 | 10.10 |
| 1350 | O–Zn | 1.93 | 5.8 | 2.75 | 1.41 | 4.23 |
| 1550 | O–Zn | 1.93 | 5.4 | 2.80 | 1.45 | 4.36 |
| 1740 | O–Zn | 1.93 | 5.3 | 2.90 | 1.48 | 4.45 |
| 1350 | O–As | 1.68 | 17.3 | 2.30 | 0.89 | 4.01 |
| 1550 | O–As | 1.68 | 15.6 | 2.30 | 0.89 | 4.00 |
| 1740 | O–As | 1.68 | 15.8 | 2.40 | 0.89 | 4.01 |
| 1350 | O–Ag | 2.27 | 2.2 | 3.55 | 1.44 | 6.49 |
| 1550 | O–Ag | 2.33 | 2.1 | 3.40 | 1.31 | 5.90 |
| 1740 | O–Ag | 2.38 | 2.1 | 3.30 | 1.15 | 5.18 |
| 1350 | Zn–Zn | 3.18 | 2.2 | 4.40 | 4.00 | 4.00 |
| 1550 | Zn–Zn | 3.28 | 2.2 | 4.40 | 4.19 | 4.19 |
| 1740 | Zn–Zn | 3.33 | 2.2 | 4.30 | 3.87 | 3.87 |
| 1350 | Zn–As | 3.23 | 4.0 | 4.20 | 3.17 | 4.76 |
| 1550 | Zn–As | 3.28 | 3.6 | 4.25 | 3.20 | 4.80 |
| 1740 | Zn–As | 3.23 | 3.6 | 4.25 | 3.12 | 4.69 |
| 1350 | Zn–Ag | 3.43 | 1.6 | 4.65 | 3.06 | 4.59 |
| 1550 | Zn–Ag | 3.43 | 1.5 | 4.65 | 3.05 | 4.58 |
| 1740 | Zn–Ag | 3.58 | 1.5 | 4.75 | 3.07 | 4.61 |
| 1350 | As–Ag | 3.43 | 2.7 | 4.80 | 4.18 | 4.18 |
| 1550 | As–Ag | 3.38 | 2.7 | 4.90 | 4.42 | 4.42 |
| 1740 | As–Ag | 3.43 | 2.7 | 4.75 | 4.04 | 4.04 |
| 1350 | Ag–Ag | 3.08 | 1.6 | 4.90 | 3.74 | 3.74 |
| 1550 | Ag–Ag | 3.03 | 1.7 | 5.10 | 4.24 | 4.24 |

## Diffusion

The mean squared displacement of O, in Å²:

| Time (ps) | 1350 K | 1550 K | 1740 K |
| --- | --- | --- | --- |
| 0.1 | 0.37 | 0.44 | 0.49 |
| 0.2 | 0.60 | 0.73 | 0.85 |
| 0.3 | 0.73 | 0.92 | 1.09 |
| 0.4 | 0.84 | 1.07 | 1.30 |
| 0.7 | 1.05 | 1.40 | 1.77 |
| 1.2 | 1.36 | 1.84 | 2.38 |
| 1.9 | 1.71 | 2.39 | 3.12 |
| 3.1 | 2.25 | 3.15 | 4.13 |
| 5.0 | 3.00 | 4.20 | 5.45 |
| 7.5 | 3.76 | 5.25 | 6.85 |
| 10.0 | 4.32 | 6.22 | 7.98 |
| 12.5 | 4.90 | 6.94 | 9.19 |
| 15.0 | 5.39 | 7.51 | 10.21 |
| 17.5 | 5.77 | 8.05 | 11.16 |
| 20.0 | 6.29 | 8.17 | 11.87 |

The mean squared displacement of Zn, in Å²:

| Time (ps) | 1350 K | 1550 K | 1740 K |
| --- | --- | --- | --- |
| 0.1 | 0.27 | 0.32 | 0.35 |
| 0.2 | 0.49 | 0.60 | 0.68 |
| 0.3 | 0.60 | 0.77 | 0.89 |
| 0.4 | 0.69 | 0.90 | 1.05 |
| 0.7 | 0.88 | 1.20 | 1.46 |
| 1.2 | 1.16 | 1.60 | 2.03 |
| 1.9 | 1.51 | 2.10 | 2.78 |
| 3.1 | 2.07 | 2.88 | 3.97 |
| 5.0 | 2.85 | 4.01 | 5.85 |
| 7.5 | 3.82 | 5.30 | 8.40 |
| 10.0 | 4.79 | 6.87 | 10.97 |
| 12.5 | 5.79 | 8.26 | 13.58 |
| 15.0 | 6.89 | 9.70 | 16.29 |
| 17.5 | 7.73 | 10.83 | 19.31 |
| 20.0 | 8.95 | 12.10 | 22.20 |

The mean squared displacement of As, in Å²:

| Time (ps) | 1350 K | 1550 K | 1740 K |
| --- | --- | --- | --- |
| 0.1 | 0.15 | 0.18 | 0.20 |
| 0.2 | 0.28 | 0.34 | 0.39 |
| 0.3 | 0.36 | 0.44 | 0.52 |
| 0.4 | 0.41 | 0.51 | 0.62 |
| 0.7 | 0.50 | 0.64 | 0.82 |
| 1.2 | 0.62 | 0.80 | 1.06 |
| 1.9 | 0.75 | 1.01 | 1.35 |
| 3.1 | 0.96 | 1.29 | 1.76 |
| 5.0 | 1.25 | 1.71 | 2.34 |
| 7.5 | 1.54 | 2.10 | 2.99 |
| 10.0 | 1.77 | 2.61 | 3.60 |
| 12.5 | 2.01 | 2.95 | 4.27 |
| 15.0 | 2.21 | 3.29 | 4.94 |
| 17.5 | 2.39 | 3.58 | 5.62 |
| 20.0 | 2.64 | 3.57 | 6.06 |

The mean squared displacement of Ag, in Å²:

| Time (ps) | 1350 K | 1550 K | 1740 K |
| --- | --- | --- | --- |
| 0.1 | 0.26 | 0.30 | 0.32 |
| 0.2 | 0.77 | 0.87 | 0.96 |
| 0.3 | 1.28 | 1.44 | 1.62 |
| 0.4 | 1.71 | 1.93 | 2.21 |
| 0.7 | 2.60 | 2.97 | 3.58 |
| 1.2 | 3.74 | 4.28 | 5.47 |
| 1.9 | 5.20 | 6.05 | 8.10 |
| 3.1 | 7.66 | 9.00 | 12.61 |
| 5.0 | 11.44 | 13.42 | 20.13 |
| 7.5 | 16.85 | 19.57 | 29.78 |
| 10.0 | 22.54 | 26.01 | 39.52 |
| 12.5 | 28.48 | 32.49 | 48.27 |
| 15.0 | 34.19 | 39.01 | 56.47 |
| 17.5 | 39.97 | 45.37 | 64.19 |
| 20.0 | 46.36 | 52.70 | 71.86 |

D is a sixth of the slope between a tenth and four tenths of the run, with an error from resampling the atoms. The table has it in 10⁻⁵ cm²/s, which is a tenth of an Å²/ps.

| Element | 1350 K | 1550 K | 1740 K |
| --- | --- | --- | --- |
| O | 0.36 ± 0.02 | 0.45 ± 0.03 | 0.72 ± 0.04 |
| Zn | 0.67 ± 0.08 | 0.91 ± 0.10 | 1.81 ± 0.17 |
| As | under 0.15 ± 0.02 | under 0.22 ± 0.03 | 0.42 ± 0.04 |
| Ag | 3.87 ± 0.50 | 4.34 ± 0.55 | 5.74 ± 0.53 |

At 1350 and 1550 K some element had moved under 2 Å by the end of that stretch. The melt is then too thick, or too near a glass, for a viscosity from a run this short, and the small values of D are upper limits.

No ionic conductivity is given for a run that isn't fluid, or in which 3% of the anions or more are bonded to one another.

## Ionic conductivity

If the ions moved independently with their nominal charges, σ would be Σ N q² D / (V kT), which is 16.02 S/cm when q is in e, D in Å²/ps, V in Å³ and kT in eV. At 1740 K that is 16.02 × (162 × 2² × 0.0717 + 54 × 2² × 0.1814 + 36 × 5² × 0.0423 + 36 × 1² × 0.5737)/(4480 × 0.1499) = 3.44 S/cm. Ions that are bound in a complex move together and carry less. So the second value uses the growth of the squared total dipole, Σ q r, between 1 and 3 ps, in the place of 6 t Σ N q² D. Its error is from five blocks.

| T (K) | Independent (S/cm) | Dipole's growth over 6 t V (e²/Å ps) | Together (S/cm) |
| --- | --- | --- | --- |
| 1740 | 3.44 ± 0.15 | 2.44e-2 ± 5.46e-3 | 2.61 ± 0.58 |

## Viscosity

The viscosity is V/kT times the integral of a shear stress's correlation with itself. Five independent shear stresses were followed, each in two halves of the run, and the error is the standard error of those ten. The table has the integral in mPa s against its upper limit.

| Limit (ps) | 1350 K | 1550 K | 1740 K |
| --- | --- | --- | --- |
| 0.2 | 3.19 ± 0.27 | 3.03 ± 0.32 | 2.36 ± 0.17 |
| 0.4 | 5.12 ± 0.52 | 4.52 ± 0.62 | 3.20 ± 0.36 |
| 0.6 | 6.81 ± 0.79 | 5.77 ± 0.92 | 3.81 ± 0.54 |
| 0.8 | 8.37 ± 1.05 | 6.62 ± 1.19 | 4.48 ± 0.71 |
| 1.0 | 9.71 ± 1.27 | 7.50 ± 1.47 | 4.98 ± 0.83 |
| 1.2 | 10.90 ± 1.54 | 8.39 ± 1.75 | 5.33 ± 0.94 |
| 1.4 | 11.99 ± 1.79 | 9.15 ± 2.06 | 5.70 ± 1.04 |
| 1.6 | 13.00 ± 2.06 | 9.96 ± 2.36 | 5.97 ± 1.13 |
| 1.8 | 13.91 ± 2.36 | 10.68 ± 2.63 | 6.19 ± 1.21 |
| 2.0 | 14.76 ± 2.62 | 11.38 ± 2.92 | 6.38 ± 1.33 |
| 2.2 | 15.63 ± 2.89 | 12.07 ± 3.18 | 6.46 ± 1.47 |
| 2.4 | 16.53 ± 3.21 | 12.66 ± 3.46 | 6.68 ± 1.50 |
| 2.6 | 17.43 ± 3.52 | 13.06 ± 3.72 | 6.85 ± 1.59 |
| 2.8 | 18.16 ± 3.81 | 13.51 ± 3.95 | 6.92 ± 1.71 |
| 3.0 | 18.86 ± 4.13 | 14.11 ± 4.21 | 7.09 ± 1.78 |
| 3.2 | 19.64 ± 4.45 | 14.56 ± 4.51 | 7.26 ± 1.83 |
| 3.4 | 20.30 ± 4.78 | 14.92 ± 4.83 | 7.42 ± 1.92 |
| 3.6 | 20.79 ± 5.09 | 15.40 ± 5.18 | 7.35 ± 1.99 |
| 3.8 | 21.29 ± 5.43 | 15.94 ± 5.47 | 7.26 ± 2.06 |
| 4.0 | 21.94 ± 5.77 | 16.54 ± 5.76 | 7.26 ± 2.14 |

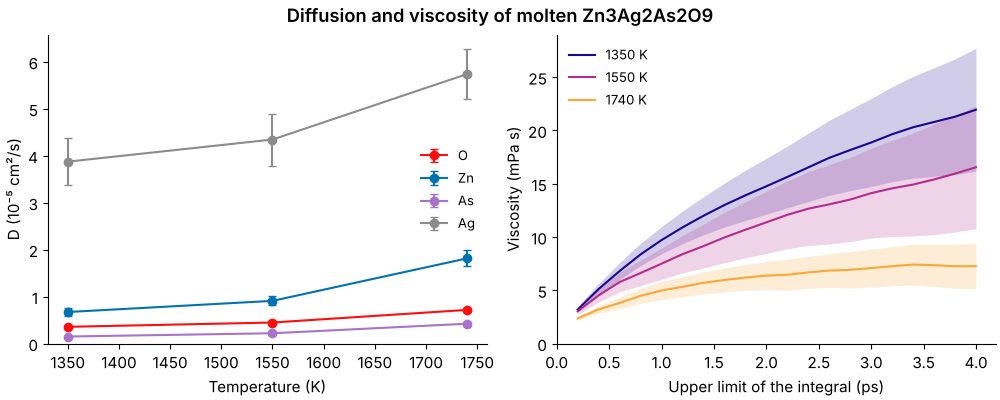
Each element's diffusion coefficient in molten Zn3Ag2As2O9 against temperature (left), and the Green–Kubo integral of its shear stress with its standard error (right). Its noise grows with the limit, so a viscosity is read from the first stretch that rises by under 15%, if there is one, and leaves out any later drift.

Noise grows with the limit, so the value taken is the mean over the first stretch, from 0.6, 1, 1.4 or 2 ps to twice that, in which the integral rises by under 15%. Half that stretch's change is added to its error in quadrature. Failing such a stretch the last is used, and gives only a lower limit if the rise is larger than the error. At 1350 K it is not resolved. At 1550 K it is not resolved. At 1740 K it is 6.99 ± 1.81 mPa s, from 2 to 4 ps.
